# Isotope shifts of the vibrations: K6Rb6Tl6Hg7Au7F32, polymorph F1

The nominal charges in K6Rb6Tl6Hg7Au7F32 are K +1, Rb +1, Tl +1, Hg +1, Au +1 and F -1.

## Ordering F1-27 (P1)

It stands for 94% of the polymorph at 300 K. Its modes are its own, so what follows isn't averaged with other orderings.

The modes are from r²SCAN+rVV10, in our DFT code. The log of the vibrations tells of the occupations.

Changing an isotope changes the masses and leaves the force constants alone, so the shifts show which atoms each line belongs to. The dynamical matrix was built again from the force constants that were calculated for the vibrations at Γ, with each of the elements below in turn given another mass, and modes were paired by the overlap of their eigenvectors. A star marks a pair whose squared overlap is under 0.7, where the new mass mixes neighbouring modes and the shift means little. The masses are physical constants.

| Element | Usual mass (amu) | Substituted mass (amu) |
| --- | --- | --- |
| K | 39.098 | 40.962 |
| Rb | 85.468 | 86.909 |

| cm⁻¹ | Symmetry | K's share (%), and shift with ⁴¹K (cm⁻¹) | Rb's share (%), and shift with ⁸⁷Rb (cm⁻¹) |
| --- | --- | --- | --- |
| 19.1 | A | 4, -0.02 | 13, -0.02 |
| 20.4 | A | 4, -0.02 | 7, -0.01 |
| 22.6 | A | 3, -0.02 | 8, -0.02 |
| 23.7 | A | 2, -0.01 | 13, -0.03 |
| 23.9 | A | 2, -0.01 | 12, -0.03 |
| 26.1 | A | 4, -0.02 | 5, -0.01 |
| 28.4 | A | 2, -0.01 | 8, -0.02 |
| 31.2 | A | 3, -0.02 | 20, -0.05 |
| 32.6 | A | 5, -0.04 | 13, -0.04 |
| 33.6 | A | 6, -0.04 | 10, -0.03 |
| 33.9 | A | 2, -0.02 | 6, -0.02 |
| 35.0 | A | 1, -0.01 | 1, 0.00 |
| 38.3 | A | 3, -0.03 | 12, -0.04 |
| 39.5 | A | 5, -0.05 | 6, -0.02 |
| 40.7 | A | 5, -0.05 | 15, -0.05 |
| 41.5 | A | 3, -0.03 | 17, -0.06 |
| 42.6 | A | 3, -0.03 | 6, -0.02 |
| 43.5 | A | 4, -0.05 | 11, -0.04 |
| 43.5 | A | 3, -0.03 | 16, -0.06 |
| 44.0 | A | 4, -0.04 | 19, -0.07 |
| 46.2 | A | 3, -0.03 | 14, -0.05 |
| 47.7 | A | 2, -0.02 | 18, -0.07 |
| 48.3 | A | 3, -0.03 | 19, -0.07 |
| 49.8 | A | 5, -0.06 | 10, -0.04 |
| 50.7 | A | 4, -0.05 | 13, -0.06 |
| 51.6 | A | 4, -0.05 | 10, -0.04 |
| 52.7 | A | 6, -0.08 | 10, -0.04 |
| 54.0 | A | 4, -0.05 | 8, -0.04 |
| 56.2 | A | 3, -0.04 | 10, -0.05 |
| 57.1 | A | 5, -0.07 | 12, -0.06 |
| 58.4 | A | 6, -0.08 | 16, -0.08 |
| 59.0 | A | 2, -0.03 | 24, -0.12 |
| 60.2 | A | 4, -0.06 | 14, -0.07 |
| 61.2 | A | 4, -0.06 | 12, -0.06 |
| 63.0 | A | 2, -0.03 | 19, -0.13 |
| 63.1 | A | 4, -0.06 | 15, -0.06 |
| 64.2 | A | 2, -0.04 | 37, -0.19 |
| 64.9 | A | 9, -0.15 | 28, -0.15 |
| 66.3 | A | 9, -0.14 | 24, -0.13 |
| 67.7 | A | 5, -0.09 | 19, -0.11 |
| 68.1 | A | 10, -0.16 | 22, -0.13 |
| 69.4 | A | 6, -0.10 | 35, -0.20 |
| 71.2 | A | 4, -0.06 | 17, -0.10 |
| 73.0 | A | 4, -0.06 | 17, -0.10 |
| 74.0 | A | 6, -0.11 | 6, -0.04 |
| 75.2 | A | 8, -0.15 | 39, -0.24 |
| 76.5 | A | 10, -0.19 | 27, -0.17 |
| 78.2 | A | 16, -0.30 | 27, -0.18 |
| 79.9 | A | 7, -0.13 | 33, -0.22 |
| 81.3 | A | 9, -0.20 | 15, -0.10 |
| 82.1 | A | 10, -0.20 | 25, -0.18 |
| 82.7 | A | 18, -0.32 | 30, -0.21 |
| 84.0 | A | 14, -0.28 | 27, -0.19 |
| 86.0 | A | 5, -0.11 | 36, -0.27 |
| 86.7 | A | 4, -0.10 | 42, -0.30 |
| 87.3 | A | 9, -0.18 | 15, -0.11 |
| 89.8 | A | 9, -0.21 | 21, -0.15 |
| 90.3 | A | 26, -0.56 | 29, -0.24 |
| 90.8 | A | 8, -0.16 | 24, -0.16 |
| 93.0 | A | 9, -0.20 | 29, -0.23 |
| 94.0 | A | 19, -0.43 | 41, -0.35 |
| 94.7 | A | 6, -0.15 | 39, -0.29 |
| 94.9 | A | 11, -0.24 | 16, -0.12 |
| 97.2 | A | 23, -0.51 | 24, -0.19 |
| 100.2 | A | 11, -0.27 | 19, -0.16 |
| 100.8 | A | 12, -0.28 | 18, -0.15 |
| 102.7 | A | 13, -0.32 | 22, -0.19 |
| 103.8 | A | 13, -0.33 | 25, -0.21 |
| 104.5 | A | 16, -0.40 | 16, -0.13 |
| 106.3 | A | 16, -0.45 | 24, -0.22 |
| 106.7 | A | 24, -0.65 | 19, -0.17 |
| 107.3 | A | 13, -0.30 | 18, -0.16 |
| 108.5 | A | 12, -0.32 | 30, -0.27 |
| 109.5 | A | 8, -0.22 | 12, -0.10 |
| 110.0 | A | 12, -0.31 | 15, -0.13 |
| 111.3 | A | 10, -0.27 | 21, -0.20 |
| 113.1 | A | 30, -0.81 | 18, -0.17 |
| 113.9 | A | 19, -0.42 | 5, -0.05 |
| 116.0 | A | 29, -0.78 | 12, -0.12 |
| 116.9 | A | 19, -0.57 | 9, -0.09 |
| 118.3 | A | 14, -0.38 | 11, -0.11 |
| 120.4 | A | 32, -0.87 | 9, -0.09 |
| 121.0 | A | 26, -0.74 | 13, -0.13 |
| 122.9 | A | 20, -0.58 | 10, -0.10 |
| 124.6 | A | 24, -0.69 | 16, -0.17 |
| 126.8 | A | 27, -0.79 | 17, -0.18 |
| 127.1 | A | 17, -0.55 | 11, -0.11 |
| 128.6 | A | 26, -0.77 | 14, -0.15 |
| 129.8 | A | 11, -0.32 | 4, -0.05 |
| 131.9 | A | 16, -0.50 | 4, -0.04 |
| 132.5 | A | 23, -0.73 | 5, -0.06 |
| 134.5 | A | 21, -0.66 | 4, -0.05 |
| 136.1 | A | 32, -1.04 | 11, -0.12 |
| 138.0 | A | 8, -0.20 | 3, -0.04 |
| 138.6 | A | 28, -0.97* | 8, -0.09 |
| 140.8 | A | 17, -0.56 | 9, -0.10 |
| 142.3 | A | 16, -0.53 | 7, -0.09 |
| 143.7 | A | 19, -0.74 | 7, -0.09 |
| 144.8 | A | 24, -0.73 | 9, -0.11 |
| 146.9 | A | 21, -0.76 | 6, -0.08 |
| 147.9 | A | 18, -0.57 | 10, -0.12 |
| 148.5 | A | 10, -0.31 | 3, -0.03 |
| 149.7 | A | 22, -0.81 | 6, -0.07 |
| 152.6 | A | 14, -0.57* | 5, -0.07 |
| 152.8 | A | 20, -0.60* | 6, -0.06 |
| 154.0 | A | 8, -0.29 | 2, -0.02 |
| 155.6 | A | 17, -0.63 | 3, -0.04 |
| 156.0 | A | 15, -0.47 | 4, -0.05 |
| 158.7 | A | 25, -0.89 | 2, -0.03 |
| 159.6 | A | 13, -0.47 | 3, -0.04 |
| 161.5 | A | 21, -0.83 | 2, -0.02 |
| 162.4 | A | 18, -0.61 | 2, -0.03 |
| 164.7 | A | 12, -0.52 | 2, -0.03 |
| 166.3 | A | 24, -0.91 | 1, -0.02 |
| 167.1 | A | 14, -0.50 | 1, -0.01 |
| 170.0 | A | 15, -0.61 | 1, -0.02 |
| 170.2 | A | 9, -0.28 | 1, -0.01 |
| 172.3 | A | 9, -0.34 | 2, -0.03 |
| 173.6 | A | 7, -0.34 | 0, -0.01 |
| 174.2 | A | 9, -0.31 | 2, -0.03 |
| 177.0 | A | 14, -0.64 | 3, -0.04 |
| 178.2 | A | 11, -0.43 | 4, -0.07 |
| 179.5 | A | 24, -0.92 | 3, -0.04 |
| 180.9 | A | 20, -0.76 | 2, -0.02 |
| 184.8 | A | 8, -0.38 | 3, -0.05 |
| 186.2 | A | 25, -0.97 | 1, -0.01 |
| 186.5 | A | 14, -0.66 | 3, -0.05 |
| 189.7 | A | 15, -0.63 | 2, -0.03 |
| 191.0 | A | 20, -0.80 | 3, -0.04 |
| 194.1 | A | 10, -0.43 | 7, -0.10 |
| 196.6 | A | 12, -0.61 | 1, -0.02 |
| 198.0 | A | 10, -0.46 | 2, -0.03 |
| 200.3 | A | 18, -0.77 | 0, -0.01 |
| 202.7 | A | 7, -0.30 | 3, -0.04 |
| 203.7 | A | 10, -0.44 | 3, -0.05 |
| 205.2 | A | 8, -0.36 | 1, -0.03 |
| 206.3 | A | 7, -0.30 | 1, -0.01 |
| 209.8 | A | 7, -0.32 | 2, -0.03 |
| 213.5 | A | 7, -0.35 | 1, -0.02 |
| 216.8 | A | 10, -0.50 | 0, -0.01 |
| 219.1 | A | 3, -0.15 | 1, -0.01 |
| 220.2 | A | 9, -0.46 | 1, -0.01 |
| 223.0 | A | 6, -0.28 | 1, -0.01 |
| 224.8 | A | 5, -0.25 | 0, 0.00 |
| 227.9 | A | 9, -0.46 | 0, -0.01 |
| 230.1 | A | 9, -0.46 | 2, -0.03 |
| 232.3 | A | 8, -0.38 | 0, 0.00 |
| 232.7 | A | 7, -0.34 | 1, -0.01 |
| 236.3 | A | 8, -0.42 | 3, -0.06 |
| 240.1 | A | 4, -0.22 | 1, -0.02 |
| 241.1 | A | 3, -0.17 | 1, -0.02 |
| 244.3 | A | 8, -0.43 | 1, -0.02 |
| 245.5 | A | 9, -0.50 | 1, -0.03 |
| 249.6 | A | 7, -0.38 | 1, -0.02 |
| 254.7 | A | 4, -0.23 | 1, -0.01 |
| 258.5 | A | 5, -0.27 | 1, -0.03 |
| 259.7 | A | 10, -0.53 | 2, -0.04 |
| 268.3 | A | 2, -0.13 | 0, -0.01 |
| 276.1 | A | 5, -0.33 | 1, -0.02 |
| 279.5 | A | 1, -0.04 | 1, -0.01 |
| 282.1 | A | 8, -0.47 | 0, -0.01 |
| 289.2 | A | 0, -0.01 | 0, -0.01 |
| 291.0 | A | 2, -0.14 | 0, 0.00 |
| 293.2 | A | 1, -0.05 | 0, -0.01 |
| 294.1 | A | 1, -0.04 | 0, -0.01 |
| 303.0 | A | 0, -0.03 | 0, 0.00 |
| 310.5 | A | 1, -0.07 | 0, -0.01 |
| 312.5 | A | 1, -0.04 | 0, 0.00 |
| 317.9 | A | 2, -0.12 | 0, 0.00 |
| 324.4 | A | 0, -0.03 | 0, -0.01 |
| 327.1 | A | 0, -0.03 | 0, 0.00 |
| 334.3 | A | 1, -0.07 | 0, 0.00 |
| 338.1 | A | 0, -0.04 | 0, 0.00 |
| 342.6 | A | 0, -0.02 | 0, 0.00 |
| 346.5 | A | 0, -0.03 | 0, 0.00 |
| 353.0 | A | 0, -0.03 | 0, 0.00 |
| 354.5 | A | 0, 0.00 | 0, 0.00 |
| 356.6 | A | 0, -0.01 | 0, 0.00 |
| 366.1 | A | 0, -0.03 | 0, 0.00 |
| 368.7 | A | 0, -0.01 | 0, -0.01 |
| 379.0 | A | 0, -0.02 | 0, 0.00 |
| 381.6 | A | 0, -0.02 | 0, -0.01 |
| 388.0 | A | 0, -0.02 | 0, 0.00 |
| 389.7 | A | 0, -0.03 | 0, 0.00 |
| 411.2 | A | 1, -0.06 | 0, -0.01 |
| 418.1 | A | 0, -0.01 | 0, 0.00 |
| 426.2 | A | 0, -0.02 | 0, -0.01 |
| 438.7 | A | 0, -0.03 | 0, 0.00 |
| 443.6 | A | 0, -0.03 | 0, -0.01 |

For a small change of mass, or a mode that the element dominates, and unless the mode mixes with a near one of its own symmetry, a shift is close to ω[√(1 − s(1 − m/m′)) − 1], where m and m′ are the two masses and s is the element's share of the kinetic energy. That is exact for a diatomic molecule, and for any mode to first order in the change of mass. For the mode at 136 cm⁻¹ (A) with ⁴¹K that is 136.1 × [√(1 − 0.318 × 0.0455) − 1] = -0.99 cm⁻¹, against -1.04 from the whole matrix. The shifts are harmonic, and leave out the change of volume and the disorder of a mixture of isotopes.

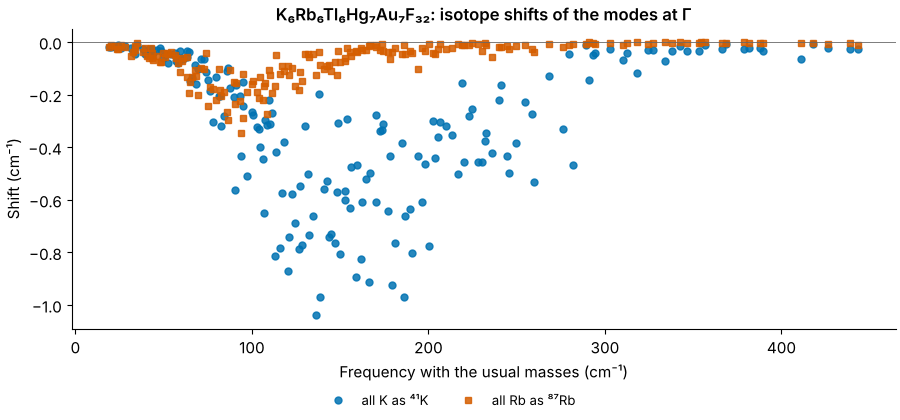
How far each real mode at Γ of ordering F1-27 (P1) moves when all atoms of one element are given another isotope's mass.
